# Adsorption of small molecules: AlAsXeO5, polymorph S16

The nominal charges in AlAsXeO5 are Al +3, As +5, Xe +2 and O -2.

## Set-up

The slabs are cut from polymorph S16, as DFT relaxed it. Its indices are those of the surface energies.

The adsorption energy is E = E_both − E_slab − E_molecule, which is negative where the molecule binds. It bears on how the crystal takes to air, and on its use as a sensor or a catalyst.

The face is (001), on its best cut. It is the upper side of the (001) slab, whose other side differs and isn't searched. It is in a slab of 128 atoms whose surface cell is 11.07 by 9.59 Å at 90.0°, with one molecule in it. The sites are searched in PET-MAD, an open machine-learned potential trained on r²SCAN, with the D3 dispersion correction added. In each try the molecule is turned at random, lowered at a random place until it touches, and relaxed together with 6 of the slab's atoms. Those over 4 Å under the top are held. So are the magnetic atoms and their nearest neighbours, out to 1.15 times each one's shortest distance, where PET-OMat had relaxed them, since PET-MAD has no spin. Any binding to them is therefore unsure, in either direction. Water is also started split, as OH and H. A molecule counts as split if its own bonds have changed. After each try the molecule is taken away and the face relaxed again. If that lies over 0.05 eV under the clean face, the molecule has also set off a change of the face, and E_slab is the changed face's energy. A try doesn't count if it gains over 6 eV, if it only swaps an H with the slab, or if the molecule or a piece of it ends over 4.5 Å from the slab.

## The search

PET-MAD returned −795.9559 eV for the clean slab, and the following for the molecules alone.

| Molecule | Energy (eV) | Bonds (Å) |
| --- | --- | --- |
| H₂O | −15.3019 | O–H 0.96, O–H 0.96 |
| CO₂ | −24.7570 | C–O 1.16, C–O 1.16 |
| CO | −16.0395 | O–C 1.13 |
| NH₃ | −20.7768 | N–H 1.01, N–H 1.01, N–H 1.01 |

### H₂O

The contacts are the shortest distance from each of the molecule's elements to the slab, and name the molecule's atom first. The height is its mean above the face's outermost atom.

| Started | Ended | Energy (eV) | E_slab (eV) | Adsorption energy (eV) | Its bonds (Å) | Closest contacts (Å) | Height (Å) | Face's largest move (Å) | Counts |
| --- | --- | --- | --- | --- | --- | --- | --- | --- | --- |
| whole | whole | −811.4612 | −795.9559 | −0.203 | O–H 0.96, O–H 0.96 | H–O 2.28, O–O 2.95 | −3.63 | 1.53 | yes |
| split | whole | −811.4222 | −795.9559 | −0.164 | O–H 0.96, O–H 0.96 | H–O 2.22, O–O 2.92 | −3.66 | 1.64 | yes |
| split | whole | −811.4065 | −795.9559 | −0.149 | O–H 0.96, O–H 0.96 | H–O 2.20, O–O 3.06 | −3.38 | 1.66 | yes |
| whole | whole | −811.4061 | −795.9559 | −0.148 | O–H 0.96, O–H 0.96 | H–O 2.16, O–O 3.04 | −2.75 | 1.55 | yes |
| whole | whole | −811.4039 | −795.9559 | −0.146 | O–H 0.96, O–H 0.96 | H–O 2.21, O–O 3.08 | −3.46 | 1.67 | yes |
| whole | whole | −811.3993 | −795.9559 | −0.142 | O–H 0.96, O–H 0.96 | H–O 2.45, O–O 3.24 | −3.70 | 1.21 | yes |
| split | whole | −811.3784 | −795.9559 | −0.121 | O–H 0.96, O–H 0.96 | H–O 2.19, O–O 3.05 | −3.24 | 2.08 | yes |
| whole | whole | −811.3266 | −795.9559 | −0.069 | O–H 0.96, O–H 0.96 | H–Xe 3.75, O–Xe 4.02 | 2.35 | 0.89 | yes |
| whole | whole | −811.3175 | −795.9559 | −0.060 | O–H 0.96, O–H 0.96 | H–Xe 3.37, O–Xe 4.08 | 3.66 | 0.28 | yes |
| whole | whole | −811.2818 | −795.9559 | −0.024 | O–H 0.95, O–H 0.96 | H–Xe 3.13, O–Xe 3.82 | 1.55 | 0.50 | yes |
| whole | whole | −811.2761 | −795.9559 | −0.018 | O–H 0.96, O–H 0.96 | H–O 3.57, O–Xe 3.90 | −1.57 | 1.54 | yes |
| whole | whole | −811.2734 | −795.9559 | −0.016 | O–H 0.96, O–H 0.96 | O–Xe 3.85, H–Xe 3.87 | 3.02 | 0.99 | yes |
| whole | whole | −811.2412 | −795.9559 | 0.017 | O–H 0.96, O–H 0.96 | H–Xe 3.22, O–Xe 3.93 | 2.94 | 0.30 | yes |
| whole | whole | −811.2327 | −795.9559 | 0.025 | O–H 0.96, O–H 0.96 | H–Xe 3.30, O–Xe 3.91 | 1.86 | 0.62 | yes |
| whole | whole | −811.2255 | −795.9559 | 0.032 | O–H 0.96, O–H 0.96 | H–Xe 3.36, O–Xe 3.75 | 0.41 | 1.00 | yes |
| split | whole | −811.2039 | −795.9559 | 0.054 | O–H 0.96, O–H 0.97 | H–O 2.17, O–O 2.87 | −4.86 | 3.10 | yes, though still falling |
| whole | whole | −811.1809 | −795.9559 | 0.077 | O–H 0.96, O–H 0.96 | H–Xe 3.14, O–Xe 3.56 | −0.12 | 0.34 | yes |
| whole | whole | −811.1583 | −795.9559 | 0.099 | O–H 0.96, O–H 0.96 | H–Xe 3.48, O–Xe 3.54 | −0.24 | 0.33 | yes |
| split | whole | −811.0616 | −795.9559 | 0.196 | O–H 0.95, O–H 0.96 | H–Xe 3.05, O–Xe 3.59 | −0.67 | 2.16 | yes, though still falling |
| split | split | −807.4704 | −795.9559 | 3.787 | O–H 0.95 | H–Xe 1.72, O–Xe 2.21 | −1.54 | 1.11 | yes |
| split | split | −807.4589 | −795.9559 | 3.799 | O–H 0.95 | H–Xe 1.72, O–Xe 2.22 | −1.88 | 0.91 | yes |
| split | split | −807.2593 | −795.9559 | 3.998 | O–H 1.10 | H–Xe 1.70, O–Xe 3.09 | −2.56 | 0.68 | yes, though still falling |
| split | split | −807.1418 | −795.9559 | 4.116 | O–H 0.95 | H–Xe 1.71, O–Xe 2.20 | 0.64 | 0.62 | yes |
| split | split | −807.1351 | −795.9559 | 4.123 | O–H 0.96 | H–Xe 1.71, O–Xe 2.20 | 1.00 | 1.21 | yes |
| split | split | −807.1165 | −795.9559 | 4.141 | O–H 0.97 | H–O 1.00, O–Xe 2.53 | −0.88 | 1.29 | yes |
| split | split | −806.1763 | −795.9559 | 5.082 | O–H 1.12 | H–Xe 1.99, O–Xe 2.90 | −0.74 | 0.43 | yes, though still falling |
| split | split | −805.9924 | −795.9559 | 5.265 | O–H 0.97 | H–Xe 1.79, O–Xe 2.98 | −0.48 | 0.91 | yes, though still falling |
| split | split | −805.7934 | −795.9559 | 5.464 | O–H 1.06 | H–O 1.99, O–Xe 2.25 | −3.12 | 0.87 | yes, though still falling |

### CO₂

| Started | Ended | Energy (eV) | E_slab (eV) | Adsorption energy (eV) | Its bonds (Å) | Closest contacts (Å) | Height (Å) | Face's largest move (Å) | Counts |
| --- | --- | --- | --- | --- | --- | --- | --- | --- | --- |
| whole | whole | −821.0726 | −796.0347 | −0.281 | C–O 1.16, C–O 1.16 | C–O 2.83, O–O 3.01 | −3.03 | 2.19 | yes |
| whole | whole | −820.9864 | −795.9559 | −0.274 | C–O 1.16, C–O 1.16 | C–O 2.87, O–O 3.05 | −3.07 | 1.65 | yes |
| whole | whole | −820.9697 | −795.9559 | −0.257 | C–O 1.16, C–O 1.16 | O–O 3.11, C–O 3.15 | −3.61 | 2.67 | yes |
| whole | whole | −820.8743 | −795.9559 | −0.161 | C–O 1.16, C–O 1.16 | O–Xe 3.86, C–Xe 3.94 | 3.03 | 0.18 | yes |
| whole | whole | −820.8727 | −795.9559 | −0.160 | C–O 1.16, C–O 1.16 | C–Xe 3.98, O–Xe 4.15 | 3.24 | 0.28 | yes |
| whole | whole | −820.8719 | −795.9559 | −0.159 | C–O 1.16, C–O 1.16 | C–Xe 3.84, O–Xe 4.01 | 2.27 | 0.81 | yes |
| whole | whole | −820.8694 | −795.9559 | −0.157 | C–O 1.16, C–O 1.16 | C–Xe 3.93, O–Xe 4.06 | 3.26 | 0.50 | yes |
| whole | whole | −820.8677 | −795.9559 | −0.155 | C–O 1.16, C–O 1.16 | C–Xe 4.08, O–Xe 4.23 | 3.83 | 0.19 | yes |
| whole | whole | −820.8640 | −795.9559 | −0.151 | C–O 1.16, C–O 1.16 | O–Xe 3.86, C–Xe 4.27 | 3.25 | 0.39 | yes |
| whole | whole | −820.8157 | −795.9559 | −0.103 | C–O 1.16, C–O 1.16 | O–Xe 3.71, C–Xe 3.99 | 0.99 | 0.38 | yes |
| whole | whole | −820.8121 | −795.9559 | −0.099 | C–O 1.16, C–O 1.16 | O–Xe 3.88, C–Xe 4.43 | 1.08 | 0.54 | yes |
| whole | whole | −820.8005 | −795.9559 | −0.088 | C–O 1.16, C–O 1.16 | O–Xe 3.65, C–Xe 3.77 | 1.20 | 0.32 | yes |
| whole | whole | −820.7885 | −795.9559 | −0.076 | C–O 1.16, C–O 1.16 | O–Xe 3.69, C–Xe 3.87 | −1.17 | 0.86 | yes |
| whole | whole | −820.7328 | −795.9559 | −0.020 | C–O 1.16, C–O 1.16 | O–Xe 3.65, C–Xe 3.73 | −0.50 | 0.43 | yes |

### CO

| Started | Ended | Energy (eV) | E_slab (eV) | Adsorption energy (eV) | Its bonds (Å) | Closest contacts (Å) | Height (Å) | Face's largest move (Å) | Counts |
| --- | --- | --- | --- | --- | --- | --- | --- | --- | --- |
| whole | whole | −812.1243 | −795.9559 | −0.129 | O–C 1.12 | O–Xe 5.22, C–Xe 6.30 | 4.10 | 0.75 | no: it left the face |
| whole | whole | −812.0634 | −795.9559 | −0.068 | O–C 1.12 | C–Xe 4.34, O–Xe 4.39 | 3.62 | 0.30 | yes |
| whole | whole | −812.0613 | −795.9559 | −0.066 | O–C 1.13 | C–O 3.25, O–O 3.64 | −3.25 | 2.22 | yes |
| whole | whole | −812.0584 | −795.9559 | −0.063 | O–C 1.12 | O–Xe 4.58, C–Xe 4.69 | 3.65 | 0.36 | no: it left the face |
| whole | whole | −812.0555 | −795.9559 | −0.060 | O–C 1.12 | O–Xe 4.21, C–Xe 4.40 | 3.88 | 0.26 | yes |
| whole | whole | −812.0520 | −795.9559 | −0.057 | O–C 1.13 | O–Xe 4.14, C–Xe 4.44 | 3.54 | 0.42 | yes |
| whole | whole | −812.0515 | −795.9559 | −0.056 | O–C 1.12 | O–Xe 4.03, C–Xe 4.11 | 2.82 | 0.45 | yes |
| whole | whole | −812.0081 | −795.9559 | −0.013 | O–C 1.13 | C–Xe 3.98, O–Xe 4.02 | −1.76 | 1.18 | yes |
| whole | whole | −812.0043 | −795.9559 | −0.009 | O–C 1.12 | C–Xe 4.41, O–Xe 4.69 | 1.39 | 0.89 | yes |
| whole | whole | −811.9918 | −795.9559 | 0.004 | O–C 1.12 | C–Xe 4.39, O–Xe 4.66 | 1.60 | 1.51 | yes |
| whole | whole | −811.9471 | −795.9559 | 0.048 | O–C 1.12 | O–Xe 3.86, C–Xe 3.99 | −0.63 | 0.93 | yes |
| whole | whole | −811.9199 | −795.9559 | 0.075 | O–C 1.13 | C–O 3.35, O–Xe 3.66 | −2.01 | 1.07 | yes |
| whole | whole | −811.9580 | −796.0067 | 0.088 | O–C 1.12 | O–Xe 4.10, C–Xe 4.10 | 0.71 | 1.46 | yes |
| whole | whole | −811.9455 | −796.0110 | 0.105 | O–C 1.12 | O–Xe 3.71, C–Xe 3.89 | −0.53 | 1.20 | yes |

### NH₃

| Started | Ended | Energy (eV) | E_slab (eV) | Adsorption energy (eV) | Its bonds (Å) | Closest contacts (Å) | Height (Å) | Face's largest move (Å) | Counts |
| --- | --- | --- | --- | --- | --- | --- | --- | --- | --- |
| whole | whole | −816.9270 | −795.9559 | −0.194 | N–H 1.01, N–H 1.01, N–H 1.01 | H–O 2.47, N–O 3.23 | −2.87 | 1.71 | yes |
| whole | whole | −816.9230 | −795.9559 | −0.190 | N–H 1.01, N–H 1.01, N–H 1.01 | H–O 2.43, N–O 3.32 | −2.64 | 1.70 | yes |
| whole | whole | −816.9044 | −795.9559 | −0.172 | N–H 1.01, N–H 1.01, N–H 1.01 | H–O 2.81, N–O 3.78 | −2.43 | 1.91 | yes |
| whole | whole | −816.8310 | −795.9559 | −0.098 | N–H 1.01, N–H 1.01, N–H 1.01 | H–Xe 3.54, N–Xe 4.38 | −1.64 | 1.55 | yes |
| whole | whole | −816.8034 | −795.9559 | −0.071 | N–H 1.01, N–H 1.01, N–H 1.01 | H–Xe 3.65, N–Xe 4.19 | 3.94 | 0.38 | yes |
| whole | whole | −816.7902 | −795.9559 | −0.057 | N–H 1.01, N–H 1.01, N–H 1.01 | H–Xe 3.37, N–Xe 3.96 | 1.53 | 0.53 | yes |
| whole | whole | −816.7830 | −795.9559 | −0.050 | N–H 1.01, N–H 1.01, N–H 1.01 | H–Xe 3.43, N–Xe 4.11 | 1.74 | 1.08 | yes |
| whole | whole | −816.7778 | −795.9559 | −0.045 | N–H 1.01, N–H 1.01, N–H 1.01 | H–Xe 3.28, N–Xe 3.79 | −1.13 | 0.81 | yes |
| whole | whole | −816.7756 | −795.9559 | −0.043 | N–H 1.01, N–H 1.01, N–H 1.01 | H–Xe 3.32, N–Xe 3.94 | −0.38 | 0.91 | yes |
| whole | whole | −816.7738 | −795.9559 | −0.041 | N–H 1.01, N–H 1.01, N–H 1.01 | H–Xe 3.26, N–Xe 3.81 | 0.98 | 1.05 | yes |
| whole | whole | −816.7725 | −795.9559 | −0.040 | N–H 1.01, N–H 1.01, N–H 1.01 | H–Xe 3.46, N–Xe 3.98 | 2.34 | 0.94 | yes |
| whole | whole | −816.7606 | −795.9559 | −0.028 | N–H 1.01, N–H 1.01, N–H 1.01 | H–Xe 3.49, N–Xe 4.21 | 2.57 | 0.87 | yes |
| whole | whole | −816.7224 | −795.9559 | 0.010 | N–H 1.01, N–H 1.01, N–H 1.01 | H–Xe 3.38, N–Xe 3.78 | 2.86 | 0.59 | yes |
| whole | whole | −816.6787 | −795.9559 | 0.054 | N–H 1.01, N–H 1.01, N–H 1.01 | H–Xe 3.45, N–Xe 3.97 | −0.17 | 0.81 | yes |

For the most strongly bound try, CO₂, E = −821.0726 − (−796.0347) − (−24.7570) = −0.281 eV. The whole search took 13 minutes on a machine with 60 CPU cores.

## Result

| Molecule | PET-MAD (eV) | Closest contacts (Å) |
| --- | --- | --- |
| CO₂ | −0.28 | C–O 2.83, O–O 3.01 |
| H₂O | −0.20 | H–O 2.28, O–O 2.95 |
| NH₃ | −0.19 | H–O 2.47, N–O 3.23 |
| CO | −0.07 | C–Xe 4.34, O–Xe 4.39 |
| H₂O, split | 3.79 | H–Xe 1.72, O–Xe 2.21 |

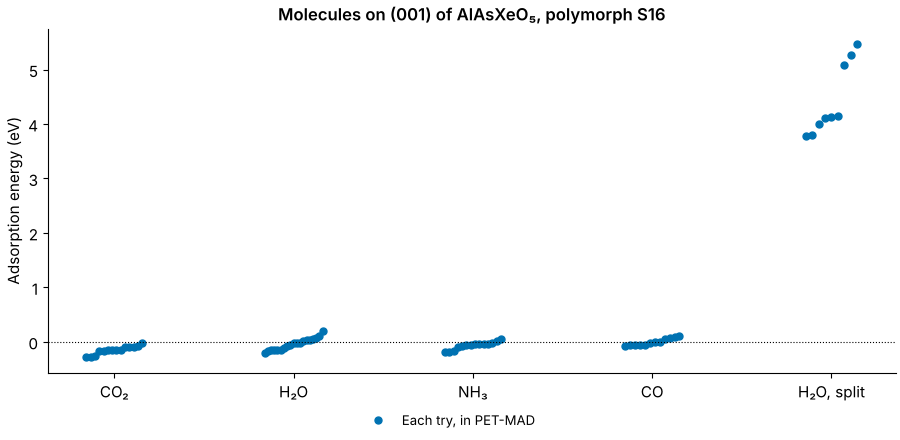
The adsorption energy at the end of each try that counts. Below zero the molecule is bound.

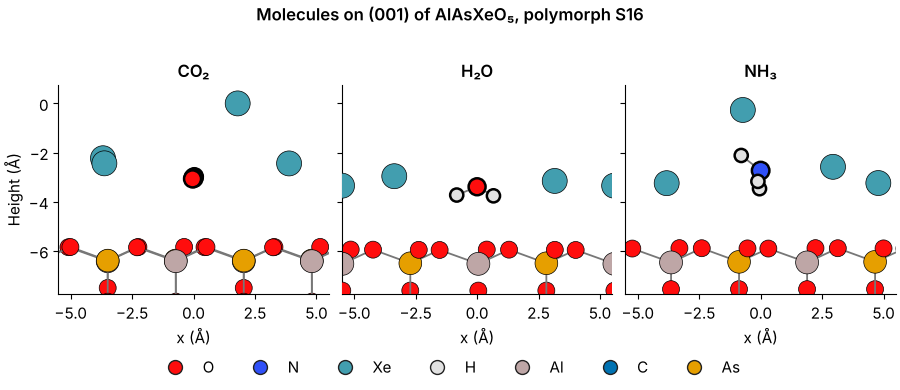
The geometries of the most strongly bound molecules in PET-MAD, seen along y, with a slice of the slab 7.2 Å deep. The molecule's atoms have heavy outlines and are drawn in front, and heights are from the face's outermost atom, which can lie outside the slice.

## Limits

These are static energies at 0 K for one molecule in each cell, with no zero-point energy or entropy. No barrier to splitting was calculated, and a search from random starts can miss the lowest site. Molecules with a spin, such as O₂, were left out, as PET-MAD has none. CO₂ was only started straight, and its lowest try stayed nearly so. Bent and bonded to the face, it might bind far more strongly. Under CO₂ an atom of the face moves 2.2 Å. Under H₂O an atom of the face moves 1.5 Å. Under NH₃ an atom of the face moves 1.7 Å. Under H₂O, split, an atom of the face moves 1.1 Å. No try has a value in DFT, so these have no error bar.

## Warnings and later runs

These are from the report's output for this calculation, and apply here too.

PET-MAD usually overbinds CO₂. On other faces, DFT bound it more weakly in 95% of 257 checks, by a median of 0.15 eV, or 28%.
